# Piezoelectricity, polarisation and second harmonics: BaEuZnBr6, polymorph S267

The nominal charges in BaEuZnBr6 are Ba +2, Eu +2, Zn +2 and Br -1.

## Strained cells

The point group 1 has no inversion centre, so a strain can polarise the crystal. The relaxed cell was strained in each of the six ways, in both senses, with the atoms held at their fractional places. Each cell gave its polarisation as a Berry phase, its stress and its forces, in r²SCAN+rVV10 with a Hubbard U of 2.84 eV on Eu in our DFT code, on a mesh of 4×4×3 k-points. Shears are engineering strains, and a positive stress is a tension. The phases are along the cell's three vectors, in cycles, and only their changes mean anything. For each cell our DFT code printed the axis, the mesh, and the electronic, ionic and total phases, and returned the stress in GPa, as xx, yy, zz, yz, xz and xy, and the forces in eV/Å:

```
strain xx +1%
b1 4×4×3 -0.45723799 84.62878870 84.17155070
b2 4×4×3 -0.34756419 80.32526174 79.97769755
b3 4×4×3 0.18000435 83.96425186 84.14425622
stress 0.5826 0.2387 0.1984 -0.0277 -0.0095 0.0114
Zn1 -0.04587 -0.05347 0.03895
Zn2 0.02999 0.03567 -0.05801
Br1 -0.01993 -0.00215 -0.00387
Br2 0.01459 0.00424 0.00819
Br3 0.00542 0.00361 0.00185
Br4 0.00156 -0.00249 -0.00224
Br5 0.12820 0.02941 -0.02159
Br6 -0.10595 -0.02648 0.02685
Br7 0.01038 -0.00140 -0.01518
Br8 0.01056 0.00129 -0.01578
Br9 0.07844 -0.03026 0.01260
Br10 -0.07385 0.04378 -0.00200
Br11 -0.00277 0.01399 -0.01535
Br12 0.00338 -0.01405 0.01384
Ba1 -0.02007 0.00469 0.00305
Ba2 -0.01605 -0.00834 0.00068
Eu1 0.00391 0.00996 0.01627
Eu2 -0.00190 -0.00798 0.01174

strain xx -1%
b1 4×4×3 -0.46166698 84.62878870 84.16712171
b2 4×4×3 -0.34825639 80.32526174 79.97700535
b3 4×4×3 0.18203290 83.96425186 84.14628476
stress -0.6164 -0.2457 -0.2104 0.0314 0.0107 -0.0139
Zn1 0.05537 0.06231 -0.04466
Zn2 -0.03748 -0.04135 0.06078
Br1 0.02209 0.00318 0.00385
Br2 -0.01536 -0.00388 -0.00620
Br3 -0.00634 -0.00214 -0.00607
Br4 -0.00370 0.00145 0.00021
Br5 -0.13898 -0.03431 0.02517
Br6 0.11353 0.03038 -0.02998
Br7 -0.01222 0.00242 0.01550
Br8 -0.01281 -0.00249 0.01495
Br9 -0.08099 0.03171 -0.01316
Br10 0.07650 -0.04687 0.00273
Br11 0.00675 -0.01376 0.01588
Br12 -0.00462 0.01347 -0.01325
Ba1 0.02263 -0.00662 -0.00125
Ba2 0.01723 0.00956 0.00162
Eu1 -0.00419 -0.01157 -0.01440
Eu2 0.00255 0.00849 -0.01171

strain yy +1%
b1 4×4×3 -0.46047443 84.62878870 84.16831427
b2 4×4×3 -0.34706350 80.32526174 79.97819824
b3 4×4×3 0.18028804 83.96425186 84.14453990
stress 0.2380 0.5752 0.2104 -0.0007 0.0156 0.0198
Zn1 0.05059 0.03619 0.03988
Zn2 -0.04455 -0.03174 -0.04489
Br1 0.01141 0.02108 -0.01060
Br2 -0.00571 -0.00984 0.00751
Br3 -0.00604 0.01878 -0.00550
Br4 -0.00541 -0.01670 -0.00477
Br5 0.01244 -0.00181 0.01168
Br6 -0.00225 -0.00422 -0.00522
Br7 -0.00478 -0.01175 0.00419
Br8 -0.00381 0.01493 0.00848
Br9 0.03982 -0.06258 0.01479
Br10 -0.04505 0.07410 -0.00444
Br11 0.03770 0.10210 0.00022
Br12 -0.02768 -0.11842 -0.00980
Ba1 0.01062 0.02329 0.00049
Ba2 0.00569 -0.01905 0.00257
Eu1 -0.01765 -0.00529 -0.00417
Eu2 -0.00537 -0.00906 -0.00041

strain yy -1%
b1 4×4×3 -0.45839585 84.62878870 84.17039285
b2 4×4×3 -0.34877637 80.32526174 79.97648537
b3 4×4×3 0.18176135 83.96425186 84.14601321
stress -0.2463 -0.6065 -0.2225 0.0000 -0.0178 -0.0236
Zn1 -0.05625 -0.04239 -0.04502
Zn2 0.04928 0.03837 0.04581
Br1 -0.01219 -0.02176 0.01041
Br2 0.00621 0.01076 -0.00539
Br3 0.00629 -0.01942 0.00213
Br4 0.00441 0.01765 0.00346
Br5 -0.01235 0.00244 -0.01227
Br6 0.00113 0.00261 0.00604
Br7 0.00577 0.01096 -0.00476
Br8 0.00443 -0.01453 -0.01043
Br9 -0.04049 0.06588 -0.01511
Br10 0.04684 -0.07808 0.00514
Br11 -0.04044 -0.11080 -0.00219
Br12 0.03159 0.12822 0.01379
Ba1 -0.01109 -0.02672 0.00099
Ba2 -0.00710 0.02151 -0.00026
Eu1 0.01864 0.00540 0.00725
Eu2 0.00535 0.00989 0.00041

strain zz +1%
b1 4×4×3 -0.46075274 84.62878870 84.16803596
b2 4×4×3 -0.34903953 80.32526174 79.97622221
b3 4×4×3 0.18295349 83.96425186 84.14720536
stress 0.2017 0.2137 0.5676 -0.0012 0.0051 0.0016
Zn1 -0.00336 -0.00226 -0.06965
Zn2 -0.00024 0.00292 0.08980
Br1 -0.01058 0.02317 0.09486
Br2 0.00751 -0.01049 -0.12861
Br3 0.00244 0.00970 0.02148
Br4 0.00228 -0.00902 0.01458
Br5 0.01538 0.00235 0.00482
Br6 -0.02213 -0.00928 0.00721
Br7 0.00193 -0.01501 0.02435
Br8 -0.00033 0.01703 0.02360
Br9 0.01413 -0.01346 0.01409
Br10 -0.02161 0.02077 0.00087
Br11 0.00643 0.00510 -0.01425
Br12 -0.00021 -0.01531 0.00552
Ba1 -0.00556 0.00464 0.01168
Ba2 -0.00291 -0.00137 0.01278
Eu1 0.01147 -0.00745 -0.05846
Eu2 0.00538 -0.00203 -0.05467

strain zz -1%
b1 4×4×3 -0.45813309 84.62878870 84.17065560
b2 4×4×3 -0.34680284 80.32526174 79.97845890
b3 4×4×3 0.17910090 83.96425186 84.14335277
stress -0.2069 -0.2192 -0.6068 0.0014 -0.0057 0.0003
Zn1 0.00470 0.00494 0.08378
Zn2 -0.00078 -0.00419 -0.10916
Br1 0.01078 -0.02416 -0.11142
Br2 -0.00757 0.01153 0.14907
Br3 -0.00302 -0.00931 -0.02619
Br4 -0.00436 0.00924 -0.01746
Br5 -0.01544 -0.00313 -0.00547
Br6 0.02241 0.01026 -0.00700
Br7 -0.00185 0.01753 -0.02894
Br8 0.00026 -0.01996 -0.02887
Br9 -0.01307 0.01381 -0.01451
Br10 0.02187 -0.02218 -0.00058
Br11 -0.00472 -0.00421 0.01476
Br12 0.00017 0.01495 -0.00451
Ba1 0.00581 -0.00577 -0.00987
Ba2 0.00283 0.00165 -0.01030
Eu1 -0.01125 0.00888 0.06662
Eu2 -0.00680 0.00010 0.06003

strain yz +2%
b1 4×4×3 -0.45918427 84.62878870 84.16960443
b2 4×4×3 -0.34872970 80.32526174 79.97653204
b3 4×4×3 0.18076501 83.96425186 84.14501688
stress -0.0659 -0.0121 -0.0177 0.3703 -0.0113 0.0290
Zn1 0.01278 0.09902 -0.00957
Zn2 -0.00981 -0.08871 0.02284
Br1 -0.02263 -0.02546 0.04226
Br2 0.02244 0.01357 -0.01528
Br3 -0.03723 -0.00010 0.01647
Br4 0.03540 -0.00514 -0.02116
Br5 -0.03847 0.02000 0.00056
Br6 0.04710 -0.00638 -0.01858
Br7 0.05359 0.00046 -0.04319
Br8 -0.04508 0.00824 0.03872
Br9 -0.07710 0.03508 -0.02923
Br10 0.06256 -0.02240 0.03797
Br11 0.04732 0.01084 -0.00346
Br12 -0.04220 -0.03556 -0.02443
Ba1 0.00131 -0.00123 0.00655
Ba2 -0.01924 0.01576 -0.00341
Eu1 0.02459 -0.00794 -0.03683
Eu2 -0.01533 -0.01004 0.03979

strain yz -2%
b1 4×4×3 -0.45968217 84.62878870 84.16910652
b2 4×4×3 -0.34705107 80.32526174 79.97821067
b3 4×4×3 0.18123483 83.96425186 84.14548670
stress 0.0520 -0.0105 -0.0124 -0.3699 0.0138 -0.0273
Zn1 -0.01469 -0.09815 0.00830
Zn2 0.01238 0.08785 -0.02403
Br1 0.02020 0.02116 -0.04225
Br2 -0.02035 -0.00949 0.01552
Br3 0.03749 -0.00136 -0.02128
Br4 -0.03686 0.00686 0.01815
Br5 0.03841 -0.01825 -0.00266
Br6 -0.04784 0.00658 0.02007
Br7 -0.04999 0.00179 0.03754
Br8 0.04810 -0.01151 -0.04623
Br9 0.07489 -0.03305 0.02852
Br10 -0.06177 0.01828 -0.03902
Br11 -0.04913 -0.00980 0.00377
Br12 0.04474 0.03598 0.02371
Ba1 -0.00281 -0.00292 -0.00366
Ba2 0.01748 -0.01323 0.00595
Eu1 -0.02389 0.00884 0.04816
Eu2 0.01364 0.01043 -0.03057

strain xz +2%
b1 4×4×3 -0.46077837 84.62878870 84.16801032
b2 4×4×3 -0.34757036 80.32526174 79.97769138
b3 4×4×3 0.18057681 83.96425186 84.14482867
stress -0.0324 0.0271 -0.0016 -0.0108 0.3431 -0.0461
Zn1 0.10784 0.01835 -0.00808
Zn2 -0.12072 -0.01820 -0.00036
Br1 -0.01672 -0.02277 -0.01450
Br2 0.01101 0.02199 0.01095
Br3 0.01183 -0.03161 -0.00221
Br4 -0.00099 0.03224 0.00812
Br5 -0.05596 -0.04059 0.02461
Br6 0.06557 0.04915 -0.04031
Br7 -0.03640 0.05348 0.00018
Br8 -0.03433 -0.05096 -0.00522
Br9 0.02753 -0.07168 0.02333
Br10 -0.01539 0.05855 -0.04002
Br11 -0.02367 0.04990 0.00487
Br12 0.01849 -0.04298 0.00097
Ba1 0.01148 -0.02174 0.00014
Ba2 0.00186 0.00531 -0.01013
Eu1 0.02091 0.03821 0.01868
Eu2 0.02764 -0.02666 0.02900

strain xz -2%
b1 4×4×3 -0.45813742 84.62878870 84.17065128
b2 4×4×3 -0.34825734 80.32526174 79.97700440
b3 4×4×3 0.18145507 83.96425186 84.14570694
stress 0.0077 -0.0397 -0.0232 0.0143 -0.3461 0.0475
Zn1 -0.10524 -0.01336 0.00681
Zn2 0.11645 0.01213 0.00086
Br1 0.02071 0.02444 0.01447
Br2 -0.01476 -0.02276 -0.01011
Br3 -0.01243 0.03492 -0.00334
Br4 -0.00048 -0.03513 -0.01100
Br5 0.05358 0.03712 -0.02597
Br6 -0.06226 -0.04455 0.03855
Br7 0.03403 -0.05186 0.00073
Br8 0.03241 0.04920 0.00507
Br9 -0.03108 0.07445 -0.02419
Br10 0.01811 -0.06042 0.03842
Br11 0.02837 -0.04992 -0.00298
Br12 -0.02201 0.04326 -0.00165
Ba1 -0.00897 0.02065 0.00132
Ba2 0.00007 -0.00472 0.01308
Eu1 -0.01941 -0.04357 -0.01322
Eu2 -0.02706 0.03010 -0.02686

strain xy +2%
b1 4×4×3 -0.45933823 84.62878870 84.16945046
b2 4×4×3 -0.34973595 80.32526174 79.97552579
b3 4×4×3 0.18132577 83.96425186 84.14557764
stress 0.0107 0.0289 -0.0091 0.0302 -0.0470 0.4091
Zn1 -0.08741 0.08133 -0.01785
Zn2 0.03823 -0.05627 0.01994
Br1 -0.00972 0.03491 -0.01072
Br2 0.01669 -0.02053 0.00536
Br3 -0.00225 -0.00787 -0.03156
Br4 0.00135 -0.00723 0.02732
Br5 0.04942 0.03232 -0.02906
Br6 -0.04365 -0.01109 0.03893
Br7 -0.01002 -0.01641 0.05045
Br8 0.01041 -0.01717 -0.04623
Br9 -0.04167 0.05396 -0.06979
Br10 0.08279 -0.07773 0.06032
Br11 0.02630 0.06220 0.04058
Br12 -0.03829 -0.04771 -0.03443
Ba1 0.01425 0.01353 -0.01058
Ba2 -0.01498 0.02289 -0.00698
Eu1 0.02915 -0.02319 0.02198
Eu2 -0.02061 -0.01596 -0.00771

strain xy -2%
b1 4×4×3 -0.45954289 84.62878870 84.16924581
b2 4×4×3 -0.34607775 80.32526174 79.97918399
b3 4×4×3 0.18070750 83.96425186 84.14495937
stress -0.0394 -0.0575 -0.0116 -0.0263 0.0467 -0.4078
Zn1 0.08335 -0.07456 0.00948
Zn2 -0.03560 0.05602 -0.01478
Br1 0.00813 -0.03565 0.01159
Br2 -0.01579 0.02066 -0.00470
Br3 0.00072 0.00869 0.02769
Br4 -0.00379 0.00677 -0.02874
Br5 -0.05454 -0.03445 0.02900
Br6 0.04594 0.01358 -0.03813
Br7 0.00927 0.01693 -0.04875
Br8 -0.01114 0.01594 0.04667
Br9 0.03605 -0.05052 0.06878
Br10 -0.07510 0.06924 -0.05700
Br11 -0.02773 -0.06725 -0.04052
Br12 0.03956 0.05224 0.03536
Ba1 -0.01206 -0.01725 0.01150
Ba2 0.01613 -0.02067 0.00902
Eu1 -0.02522 0.02339 -0.02153
Eu2 0.02182 0.01690 0.00508
```

A change of one cycle is a polarisation of one electron's charge times that vector over the volume. For the strain zz the phases change by -0.00262, -0.00224, 0.00385 over 2%. Multiplying by the unstrained vectors, dividing by 591.09 Å³ and by the strain, and taking 1 e/Å² as 16.022 C/m² gives -0.014, -0.012, 0.054 C/m² along x, y and z. Here and below a 3×6 matrix has the polarisation along x, y and z as rows and the strains xx, yy, zz, yz, xz and xy as columns. With the atoms held, and averaged over the symmetry, the piezoelectric tensor e in C/m² is:

```
 0.038  -0.026  -0.014   0.002  -0.015   0.002
 0.002   0.014  -0.012  -0.009   0.002  -0.018
-0.028  -0.021   0.054  -0.003  -0.006   0.004
```

Real atoms don't stay put. The strain's forces on them, Λ, shift them by Φ⁻¹Λ, where Φ is the force constants, and the Born charges turn those shifts into a polarisation. The shifts, in Å for a strain of 1, are the following for one atom of each site, along x, y and z:

| Site | xx | yy | zz | yz | xz | xy |
| --- | --- | --- | --- | --- | --- | --- |
| Zn1 | 0.00 0.32 0.71 | -0.48 -0.05 0.37 | -0.72 0.98 0.38 | 0.53 1.44 0.91 | 1.00 0.22 -0.27 | 0.23 -0.26 -0.04 |
| Zn2 | 0.20 -0.62 -0.67 | 0.95 0.56 -0.27 | 0.20 -0.57 -0.58 | -0.34 -1.23 -0.72 | -0.57 -0.21 0.10 | -0.61 0.39 0.25 |
| Br1 | -1.06 0.07 0.44 | 0.05 1.00 0.10 | -3.06 3.18 2.47 | -0.62 -0.57 1.05 | 0.08 -0.79 -0.24 | -0.07 0.40 0.03 |
| Br2 | 0.85 0.02 -0.45 | -0.16 -0.77 0.02 | 1.68 -1.55 -2.54 | 0.87 0.25 -0.79 | 0.37 0.46 0.12 | 0.34 -0.33 0.23 |
| Br3 | 0.01 0.03 0.19 | -0.23 0.66 -0.26 | 0.00 -0.07 -0.20 | -0.64 -0.26 0.67 | 0.15 -0.49 0.15 | 0.16 -0.24 -0.43 |
| Br4 | 0.29 0.09 -0.20 | -0.34 -0.92 -0.40 | 0.15 -0.92 0.43 | 0.46 -0.32 -0.26 | -0.13 0.74 0.41 | -0.29 -0.22 0.63 |
| Br5 | 1.74 1.21 1.34 | -0.45 -0.90 -0.31 | -0.02 0.39 2.08 | 0.43 1.57 1.25 | 0.65 0.04 0.60 | 0.48 0.19 -0.23 |
| Br6 | -1.44 -1.17 -1.01 | 1.17 0.94 0.57 | -0.18 0.02 -1.04 | -0.43 -0.86 -1.52 | -0.14 0.04 -0.89 | -0.50 0.31 1.00 |
| Br7 | -0.27 -0.29 -0.20 | -0.55 -0.93 -0.38 | 0.76 0.11 0.64 | 0.06 -0.60 -0.39 | -1.38 0.32 0.22 | -0.19 -0.13 0.35 |
| Br8 | 0.24 0.54 -0.51 | -0.38 0.12 0.60 | 1.17 -0.94 0.40 | -1.33 0.44 -0.41 | -1.55 0.14 -0.50 | 0.05 0.11 -0.68 |
| Br9 | 1.65 -0.46 -0.66 | 0.88 -0.85 -0.40 | -0.07 -0.23 0.44 | -1.06 -0.53 -0.06 | 0.08 -1.00 -0.31 | -0.50 0.54 -1.20 |
| Br10 | -1.19 0.18 0.03 | -0.48 1.02 -0.04 | -0.79 0.79 0.08 | 1.00 1.11 0.91 | 0.79 0.68 -0.58 | 0.89 -0.62 0.55 |
| Br11 | -0.79 -0.34 -0.08 | 1.45 2.37 -1.61 | 0.08 -0.30 -2.01 | 0.65 -1.10 -0.11 | -0.50 -0.25 0.82 | 0.30 0.66 0.09 |
| Br12 | 0.54 0.17 0.69 | -1.04 -2.26 2.02 | 0.58 0.20 1.72 | 0.39 1.38 -1.05 | 0.75 0.12 -0.35 | -0.35 -0.38 -0.56 |
| Ba1 | -0.55 0.05 0.62 | 0.24 0.62 -0.21 | -0.04 -0.01 0.20 | 0.10 0.10 0.01 | -0.09 -0.08 0.11 | 0.20 0.14 -0.12 |
| Ba2 | -0.13 -0.05 -0.21 | 0.47 -0.82 0.49 | 0.25 -0.06 0.22 | -0.15 0.58 0.33 | -0.19 0.26 0.06 | -0.08 0.22 -0.08 |
| Eu1 | 0.20 0.58 -0.25 | -0.48 0.33 0.06 | -0.07 -0.77 -1.49 | 0.12 -0.71 -0.33 | 0.22 0.43 0.15 | 0.33 -0.60 0.29 |
| Eu2 | -0.27 -0.34 0.25 | -0.62 -0.13 -0.35 | 0.07 -0.24 -1.20 | -0.03 -0.69 0.50 | 0.46 -0.63 0.41 | -0.38 -0.19 -0.09 |

They add this to e, in C/m²:

```
-0.080   0.005  -0.010   0.007   0.066  -0.011
-0.008   0.036  -0.026  -0.022   0.001  -0.028
 0.032  -0.006  -0.216   0.046   0.036   0.008
```

So the whole tensor is:

```
-0.041  -0.021  -0.024   0.009   0.051  -0.009
-0.006   0.050  -0.038  -0.032   0.004  -0.046
 0.004  -0.026  -0.162   0.043   0.030   0.012
```

Its largest entry has a size of 0.16 ± 0.01 C/m². None of the tests changes it in these digits.

The same shifts lower the elastic constants by ΛᵀΦ⁻¹Λ/V, from a mean of 59.3 GPa for C₁₁, C₂₂ and C₃₃ with the atoms held to 36.6. At zero field, in GPa, they are:

```
39.7  20.2  17.1   0.1   0.6   2.1
20.2  36.6  18.6   0.5   0.2   2.4
17.1  18.6  33.5  -2.0   2.8   1.0
 0.1   0.5  -2.0   9.3  -0.1   0.7
 0.6   0.2   2.8  -0.1   9.3  -0.2
 2.1   2.4   1.0   0.7  -0.2  12.7
```

The response to a stress is d = e C⁻¹, in pC/N:

```
-0.91   0.35  -0.86   0.87   5.78  -0.52
-0.40   3.43  -3.06  -3.93   1.11  -3.70
 2.26   1.53  -7.13   2.97   5.20   0.76
```

Over all directions, the largest longitudinal coefficient, the charge on two faces for a force across them, is 7.4 ± 0.1 pC/N, along (0.11, -0.02, -0.99). Worked out again, it changes by 0.03 with every frequency raised by 0.04%, as the tests moved the first frozen mode, with its noise added in quadrature; by 0.01 with the field's response from the other k-mesh. In quadrature those give 0.03. The strained cells' mesh, cutoff and step weren't tested, and aren't in these error bars. In Kelvin's form, which doubles the shear constants, the lowest eigenvalue of the elastic constants is 13.7 GPa.

The log of the vibrations tells of the spins and the U.

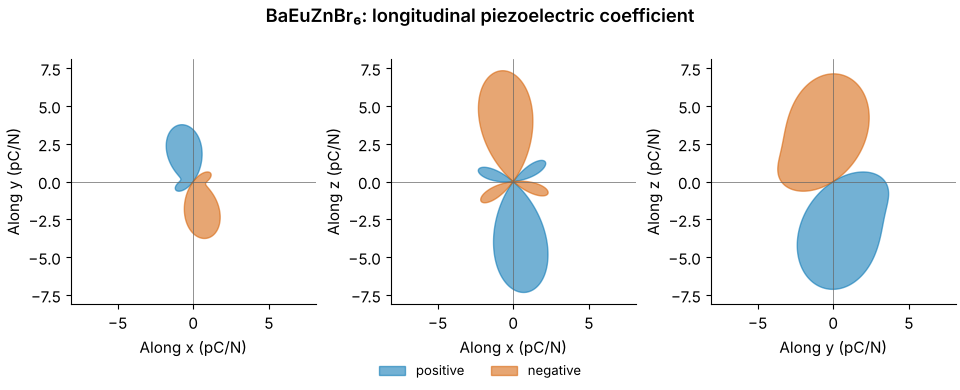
The longitudinal piezoelectric coefficient of polymorph S267 of BaEuZnBr6 in the three Cartesian planes. The distance from the centre is its size along that direction, and the colour its sign. A plane that looks empty has almost none.

## Polarisation

The point group 1 is polar. A polarisation has a meaning only against a non-polar reference, and the nearest centrosymmetric arrangement that was found in this cell needs an atom to move by 2.55 Å, so none is given.

## Second harmonics

The second-harmonic coefficients weren't calculated in these runs, since third-order perturbation theory was used only without spin.

The error bars are numerical, and rounded up. They leave out the functional's own error, which is usually the larger, and all effects of temperature.

```
Our DFT code, r²SCAN+rVV10+U with spin, the stress and forces of a strained cell: 18 atoms (P1 at rest), 4×4×3 k-points, 500 eV, 13 s (median of 12 runs) on one NVIDIA GB200 GPU
```

## Limits

All values are at 0 K, for a single domain.
